# Infrared spectrum and reflectivity: KTl2Zn12Ag6Au3F36, polymorph F1-3

The nominal charges in KTl2Zn12Ag6Au3F36 are K +1, Tl +1, Zn +2, Ag +1, Au +1 and F -1.

## The lines

A vibration absorbs infrared light if it moves charge. Its dipole p is the sum over the atoms of the Born charge times the mass-weighted eigenvector over the root of the mass. The modes are from r²SCAN+rVV10 and the Born charges from r²SCAN, both in our DFT code. A line's strength, averaged over directions, is 974.88 |p|² in km/mol of cells, with p in e/√amu. For the strongest, at 303 cm⁻¹ (A), that is 974.88 × 1.26484 = 1233.1 km/mol, and the cell holds one formula unit.

| cm⁻¹ | µm | Symmetry | Strength (km/mol per formula unit) | Share of all (%) | Share along x, y, z (%) | Kinetic energy and motion |
| --- | --- | --- | --- | --- | --- | --- |
| 21.5 | 466.1 | A | 3.59 | 0.0 | 41 24 35 | Ag 80% |
| 24.4 | 409.6 | A | 0.108 | 0.0 | 14 17 69 | Zn 55%, F 40% |
| 25.4 | 394.1 | A | 19.7 | 0.2 | 17 82 0 | Tl 60%, Ag 18% |
| 29.9 | 334.2 | A | 0.224 | 0.0 | 0 5 95 | Ag 48%, Tl 46% |
| 33.9 | 294.6 | A | 7.81 | 0.1 | 83 14 3 | Ag 79% |
| 36.9 | 271.0 | A | 2.34 | 0.0 | 5 87 8 | Tl 39%, Ag 36% |
| 37.6 | 265.9 | A | 12.1 | 0.1 | 91 0 9 | Ag 38%, Au 26%, Tl 22% |
| 38.5 | 260.0 | A | 5.57 | 0.0 | 5 89 6 | Ag 37%, Au 25%, Tl 22% |
| 45.7 | 219.0 | A | 3.56 | 0.0 | 52 10 39 | Tl 59%, Ag 23% |
| 46.2 | 216.4 | A | 27.8 | 0.2 | 39 8 53 | Ag 51%, Tl 28% |
| 49.9 | 200.5 | A | 32.0 | 0.3 | 6 0 94 | Ag 37%, Au 29% |
| 50.6 | 197.5 | A | 4.34 | 0.0 | 2 5 93 | Ag 56%, Zn 16% |
| 53.0 | 188.8 | A | 0.268 | 0.0 | 1 24 75 | Ag 53%, Au 23% |
| 53.6 | 186.7 | A | 6.97 | 0.1 | 0 0 99 | Zn 37%, Au 25%, F 20% |
| 54.3 | 184.0 | A | 4.31 | 0.0 | 0 0 100 | Au 45%, Ag 24%, Zn 16% |
| 56.4 | 177.3 | A | 2.55 | 0.0 | 1 17 83 | Au 37%, Ag 30% |
| 57.6 | 173.7 | A | 0.313 | 0.0 | 88 10 2 | Au 47%, Ag 26% |
| 58.4 | 171.1 | A | 0.826 | 0.0 | 3 24 73 | Ag 46%, Au 28% |
| 59.1 | 169.1 | A | 0.738 | 0.0 | 42 58 0 | Ag 57%, Au 25% |
| 61.5 | 162.7 | A | 2.10 | 0.0 | 66 5 29 | Au 79% |
| 63.4 | 157.8 | A | 1.57 | 0.0 | 4 68 27 | Au 43%, Ag 39% |
| 65.4 | 152.9 | A | 1.10 | 0.0 | 6 80 14 | Ag 45%, Tl 25%, F 16% |
| 65.9 | 151.9 | A | 2.28 | 0.0 | 0 99 1 | Ag 48%, Au 20% |
| 68.9 | 145.1 | A | 22.4 | 0.2 | 6 92 3 | Ag 75% |
| 70.0 | 142.9 | A | 3.77 | 0.0 | 39 11 50 | Au 33%, Zn 29% |
| 70.9 | 141.0 | A | 7.42 | 0.1 | 57 0 43 | Au 39%, Ag 36% |
| 72.0 | 138.9 | A | 7.26 | 0.1 | 63 0 37 | Ag 42%, Au 35% |
| 73.5 | 136.0 | A | 3.76 | 0.0 | 73 5 22 | Ag 56% |
| 78.0 | 128.1 | A | 3.16 | 0.0 | 73 0 26 | Ag 54%, Au 26% |
| 80.2 | 124.7 | A | 4.58 | 0.0 | 76 21 3 | Ag 52%, Au 16% |
| 85.9 | 116.4 | A | 0.607 | 0.0 | 30 70 0 | Zn 53%, F 33% |
| 87.7 | 114.0 | A | 8.69 | 0.1 | 0 3 97 | Tl 33%, Ag 22%, Au 17% |
| 89.8 | 111.3 | A | 5.10 | 0.0 | 12 88 0 | Zn 45%, Ag 25%, F 20% |
| 91.9 | 108.8 | A | 73.8 | 0.6 | 2 0 97 | Zn 28%, Ag 22%, F 21% |
| 94.8 | 105.5 | A | 12.5 | 0.1 | 0 15 85 | Ag 41%, Zn 32% |
| 97.3 | 102.8 | A | 1.58 | 0.0 | 33 2 66 | Zn 35%, Ag 34%, F 23% |
| 98.8 | 101.2 | A | 15.5 | 0.1 | 66 3 31 | Ag 29%, Zn 25%, F 21% |
| 102.2 | 97.9 | A | 7.03 | 0.1 | 0 3 97 | Zn 51%, F 28% |
| 102.9 | 97.2 | A | 0.761 | 0.0 | 51 2 47 | Zn 56%, F 32% |
| 103.7 | 96.4 | A | 1.34 | 0.0 | 0 56 44 | Zn 67%, F 24% |
| 105.7 | 94.6 | A | 4.49 | 0.0 | 26 2 71 | Zn 67%, F 25% |
| 106.8 | 93.7 | A | 0.269 | 0.0 | 61 11 28 | Zn 70%, F 20% |
| 107.3 | 93.2 | A | 2.17 | 0.0 | 44 47 10 | Zn 57%, F 29% |
| 107.9 | 92.6 | A | 0.716 | 0.0 | 1 88 11 | Zn 60%, F 28% |
| 111.3 | 89.9 | A | 67.5 | 0.5 | 7 2 91 | Zn 42%, F 36% |
| 113.8 | 87.9 | A | 15.7 | 0.1 | 8 1 91 | Zn 38%, F 38%, Ag 20% |
| 115.7 | 86.4 | A | 57.1 | 0.5 | 0 1 98 | F 52%, Zn 36% |
| 117.8 | 84.9 | A | 4.92 | 0.0 | 17 8 75 | F 52%, Zn 39% |
| 118.6 | 84.3 | A | 53.9 | 0.4 | 3 2 95 | F 53%, Zn 33% |
| 120.4 | 83.1 | A | 12.9 | 0.1 | 57 15 29 | F 49%, Zn 39% |
| 123.2 | 81.2 | A | 34.2 | 0.3 | 45 23 32 | F 48%, Ag 20%, Zn 20% |
| 124.7 | 80.2 | A | 16.7 | 0.1 | 81 7 12 | F 65%, Zn 18% |
| 127.3 | 78.6 | A | 41.4 | 0.3 | 3 0 97 | F 56%, Zn 29% |
| 128.9 | 77.6 | A | 14.6 | 0.1 | 16 8 76 | F 58%, Zn 31% |
| 130.4 | 76.7 | A | 34.6 | 0.3 | 1 1 99 | F 55%, Zn 38% |
| 133.2 | 75.1 | A | 17.9 | 0.1 | 25 6 69 | F 75%, Zn 19% |
| 135.1 | 74.0 | A | 68.4 | 0.5 | 7 1 92 | F 51%, Zn 30% |
| 136.8 | 73.1 | A | 51.9 | 0.4 | 12 18 70 | F 54%, Zn 26% |
| 137.6 | 72.7 | A | 66.4 | 0.5 | 18 5 77 | F 46%, Zn 35% |
| 138.3 | 72.3 | A | 36.8 | 0.3 | 51 0 48 | F 51%, Zn 33% |
| 143.4 | 69.8 | A | 37.9 | 0.3 | 66 14 20 | F 64%, Zn 23% |
| 146.5 | 68.3 | A | 101 | 0.8 | 0 95 5 | F 68%, Zn 20% |
| 147.4 | 67.8 | A | 46.8 | 0.4 | 44 47 9 | F 74%, Zn 17% |
| 151.7 | 65.9 | A | 73.5 | 0.6 | 2 52 47 | F 74%, Zn 18% |
| 156.2 | 64.0 | A | 54.6 | 0.4 | 27 68 4 | F 65%, Zn 27% |
| 158.5 | 63.1 | A | 101 | 0.8 | 14 86 0 | F 67%, Zn 24% |
| 162.5 | 61.6 | A | 460 | 3.6 | 83 12 5 | F 52%, Zn 25%, K 17% |
| 165.0 | 60.6 | A | 67.3 | 0.5 | 59 9 32 | F 72% |
| 166.5 | 60.0 | A | 1.81 | 0.0 | 79 1 20 | F 82% |
| 168.5 | 59.3 | A | 32.8 | 0.3 | 79 21 0 | F 73%, Zn 21% |
| 169.4 | 59.0 | A | 210 | 1.7 | 99 0 0 | F 66%, Zn 20% |
| 171.1 | 58.5 | A | 69.8 | 0.6 | 92 2 6 | F 75%, Zn 18% |
| 172.4 | 58.0 | A | 49.4 | 0.4 | 0 88 12 | F 75%, Zn 18% |
| 173.9 | 57.5 | A | 196 | 1.5 | 13 87 0 | F 77% |
| 176.3 | 56.7 | A | 485 | 3.8 | 96 4 0 | F 58%, Zn 19%, K 18% |
| 179.8 | 55.6 | A | 166 | 1.3 | 19 80 1 | F 77% |
| 182.8 | 54.7 | A | 5.23 | 0.0 | 10 70 20 | F 68%, Zn 25% |
| 183.5 | 54.5 | A | 10.4 | 0.1 | 60 34 5 | F 73%, Zn 24% |
| 184.8 | 54.1 | A | 87.7 | 0.7 | 35 65 0 | F 74%, Zn 22% |
| 186.1 | 53.7 | A | 6.44 | 0.1 | 0 93 7 | F 74%, Zn 25% |
| 188.5 | 53.0 | A | 11.1 | 0.1 | 93 5 2 | F 83% |
| 189.5 | 52.8 | A | 70.9 | 0.6 | 73 27 0 | F 77%, Zn 17% |
| 191.1 | 52.3 | A | 19.3 | 0.2 | 2 83 15 | F 80% |
| 193.5 | 51.7 | A | 118 | 0.9 | 20 79 0 | F 69%, Zn 21% |
| 195.4 | 51.2 | A | 49.8 | 0.4 | 48 52 1 | F 73%, Zn 20% |
| 198.9 | 50.3 | A | 19.2 | 0.2 | 25 73 1 | F 70%, Zn 25% |
| 200.9 | 49.8 | A | 11.3 | 0.1 | 32 61 7 | F 80% |
| 202.5 | 49.4 | A | 24.4 | 0.2 | 29 52 19 | F 66%, Zn 30% |
| 203.4 | 49.2 | A | 4.73 | 0.0 | 56 38 6 | F 54%, Zn 45% |
| 203.4 | 49.2 | A | 8.83 | 0.1 | 13 7 80 | F 71%, Zn 21% |
| 205.0 | 48.8 | A | 9.65 | 0.1 | 60 34 5 | F 57%, Zn 42% |
| 207.3 | 48.2 | A | 27.1 | 0.2 | 26 49 25 | F 65%, Zn 30% |
| 208.1 | 48.1 | A | 5.72 | 0.0 | 8 92 0 | Zn 50%, F 42% |
| 208.9 | 47.9 | A | 21.8 | 0.2 | 27 2 71 | F 63%, Zn 34% |
| 211.7 | 47.2 | A | 4.32 | 0.0 | 4 91 4 | F 67%, Zn 17%, K 15% |
| 214.6 | 46.6 | A | 251 | 2.0 | 6 91 3 | F 81% |
| 218.7 | 45.7 | A | 37.7 | 0.3 | 59 0 40 | F 71%, Zn 20% |
| 219.3 | 45.6 | A | 7.44 | 0.1 | 97 1 2 | F 74% |
| 226.7 | 44.1 | A | 22.2 | 0.2 | 74 16 10 | F 79%, Zn 16% |
| 228.7 | 43.7 | A | 671 | 5.3 | 54 10 36 | F 65%, Zn 27% |
| 231.1 | 43.3 | A | 67.7 | 0.5 | 78 20 2 | F 60%, Zn 39% |
| 234.8 | 42.6 | A | 159 | 1.3 | 70 16 14 | F 80%, Zn 18% |
| 235.7 | 42.4 | A | 49.8 | 0.4 | 0 0 100 | F 69%, Zn 27% |
| 239.5 | 41.8 | A | 32.1 | 0.3 | 2 3 95 | F 68%, Zn 31% |
| 242.3 | 41.3 | A | 5.75 | 0.0 | 16 84 0 | F 72%, Zn 26% |
| 244.1 | 41.0 | A | 10.0 | 0.1 | 43 48 9 | F 68%, Zn 28% |
| 245.2 | 40.8 | A | 25.0 | 0.2 | 26 71 3 | F 62%, Zn 36% |
| 247.1 | 40.5 | A | 64.3 | 0.5 | 8 91 1 | F 71%, Zn 28%; stretches Zn–F |
| 247.9 | 40.3 | A | 17.2 | 0.1 | 44 39 18 | F 70%, Zn 29% |
| 249.5 | 40.1 | A | 9.75 | 0.1 | 3 64 33 | F 89%; stretches Zn–F |
| 249.8 | 40.0 | A | 28.6 | 0.2 | 11 39 50 | F 77%, Zn 23%; stretches Zn–F |
| 250.3 | 40.0 | A | 4.41 | 0.0 | 7 90 2 | F 97%; stretches Zn–F |
| 250.8 | 39.9 | A | 9.07 | 0.1 | 2 85 13 | F 78%, Zn 21% |
| 254.3 | 39.3 | A | 2.53 | 0.0 | 59 6 35 | F 90%; stretches Zn–F |
| 257.4 | 38.9 | A | 20.3 | 0.2 | 28 42 30 | F 81%, Zn 18%; stretches Zn–F |
| 258.8 | 38.6 | A | 256 | 2.0 | 18 0 82 | Zn 57%, F 42% |
| 260.2 | 38.4 | A | 113 | 0.9 | 2 4 94 | F 75%, Zn 24%; stretches Zn–F |
| 266.6 | 37.5 | A | 56.0 | 0.4 | 50 0 50 | F 88% |
| 269.8 | 37.1 | A | 7.91 | 0.1 | 5 10 85 | F 94%; stretches Zn–F |
| 273.7 | 36.5 | A | 39.5 | 0.3 | 6 83 11 | F 81%, Zn 18%; stretches Zn–F |
| 274.6 | 36.4 | A | 12.5 | 0.1 | 0 78 21 | F 89%; stretches Zn–F |
| 275.8 | 36.3 | A | 33.4 | 0.3 | 1 75 24 | F 80%, Zn 20%; stretches Zn–F |
| 278.7 | 35.9 | A | 13.9 | 0.1 | 32 30 38 | F 93%; stretches Zn–F |
| 279.1 | 35.8 | A | 30.1 | 0.2 | 6 15 79 | F 94%; stretches Zn–F |
| 282.9 | 35.3 | A | 3.17 | 0.0 | 6 54 41 | F 93%; stretches Zn–F |
| 294.0 | 34.0 | A | 0.114 | 0.0 | 4 24 71 | F 82%, Zn 18%; stretches Zn–F |
| 295.7 | 33.8 | A | 12.2 | 0.1 | 17 47 37 | F 83%, Zn 16%; stretches Zn–F |
| 298.7 | 33.5 | A | 51.2 | 0.4 | 22 72 6 | F 83%, Zn 16% |
| 303.2 | 33.0 | A | 1233 | 9.8 | 22 75 4 | F 79%, Zn 20%; stretches Zn–F |
| 304.7 | 32.8 | A | 563 | 4.5 | 9 82 9 | F 89%; stretches Zn–F |
| 306.3 | 32.7 | A | 424 | 3.4 | 16 84 0 | F 76%, Zn 24%; stretches Zn–F |
| 310.9 | 32.2 | A | 1032 | 8.2 | 2 14 84 | F 74%, Zn 26%; stretches Zn–F |
| 318.0 | 31.4 | A | 34.8 | 0.3 | 0 43 57 | F 85%; stretches Zn–F |
| 319.5 | 31.3 | A | 22.1 | 0.2 | 39 60 1 | F 84%, Zn 16%; stretches Zn–F |
| 323.9 | 30.9 | A | 5.87 | 0.0 | 19 4 78 | F 86%; stretches Zn–F |
| 326.8 | 30.6 | A | 247 | 2.0 | 2 7 92 | F 81%, Zn 18%; stretches Zn–F |
| 327.1 | 30.6 | A | 74.7 | 0.6 | 12 87 1 | F 84%, Zn 15%; stretches Zn–F |
| 327.8 | 30.5 | A | 344 | 2.7 | 7 0 93 | F 81%, Zn 18%; stretches Zn–F |
| 330.0 | 30.3 | A | 55.8 | 0.4 | 22 28 50 | F 83%, Zn 16%; stretches Zn–F |
| 331.6 | 30.2 | A | 70.7 | 0.6 | 1 24 76 | F 85%; stretches Zn–F |
| 333.5 | 30.0 | A | 18.5 | 0.1 | 28 10 61 | F 80%, Zn 20%; stretches Zn–F |
| 338.4 | 29.6 | A | 10.3 | 0.1 | 42 44 14 | F 82%, Zn 18%; stretches Zn–F |
| 342.1 | 29.2 | A | 25.6 | 0.2 | 29 66 4 | F 82%, Zn 18%; stretches Zn–F |
| 348.4 | 28.7 | A | 6.52 | 0.1 | 0 73 27 | F 84%, Zn 16%; stretches Zn–F |
| 349.2 | 28.6 | A | 9.46 | 0.1 | 0 82 18 | F 84%, Zn 16%; stretches Zn–F |
| 363.2 | 27.5 | A | 541 | 4.3 | 54 8 38 | F 84%; stretches Zn–F |
| 366.7 | 27.3 | A | 169 | 1.3 | 33 13 53 | F 82%, Zn 16%; stretches Zn–F |
| 368.1 | 27.2 | A | 20.2 | 0.2 | 2 49 49 | F 81%, Zn 18%; stretches Zn–F |
| 378.2 | 26.4 | A | 353 | 2.8 | 82 18 1 | F 88%; stretches Zn–F |
| 379.6 | 26.3 | A | 69.8 | 0.6 | 74 24 2 | F 87%; stretches Zn–F |
| 380.9 | 26.3 | A | 453 | 3.6 | 73 12 15 | F 88%; stretches Zn–F |
| 382.6 | 26.1 | A | 5.40 | 0.0 | 85 12 3 | F 83%, Zn 17%; stretches Zn–F |
| 386.5 | 25.9 | A | 11.2 | 0.1 | 0 97 3 | F 87%; stretches Zn–F |
| 387.5 | 25.8 | A | 15.2 | 0.1 | 13 64 23 | F 86%; stretches Zn–F |
| 390.5 | 25.6 | A | 3.67 | 0.0 | 99 0 1 | F 91%; stretches Zn–F |
| 393.8 | 25.4 | A | 9.44 | 0.1 | 39 0 60 | F 87%; stretches Zn–F |
| 398.8 | 25.1 | A | 31.8 | 0.3 | 6 2 92 | F 88%; stretches Zn–F |
| 400.5 | 25.0 | A | 47.6 | 0.4 | 21 14 65 | F 88%; stretches Zn–F |
| 401.3 | 24.9 | A | 32.8 | 0.3 | 1 3 96 | F 89%; stretches Zn–F |
| 402.6 | 24.8 | A | 59.5 | 0.5 | 8 0 92 | F 88%; stretches Zn–F |
| 406.2 | 24.6 | A | 84.2 | 0.7 | 0 0 100 | F 88%; stretches Zn–F |
| 410.2 | 24.4 | A | 170 | 1.3 | 3 1 97 | F 89%; stretches Zn–F |
| 422.9 | 23.6 | A | 2.17 | 0.0 | 52 30 19 | F 91%; stretches Zn–F |
| 424.7 | 23.5 | A | 10.7 | 0.1 | 32 13 55 | F 92%; stretches Zn–F |
| 428.9 | 23.3 | A | 0.617 | 0.0 | 80 0 20 | F 95%; stretches Zn–F |
| 431.5 | 23.2 | A | 2.97 | 0.0 | 34 61 5 | F 92%; stretches Zn–F |
| 434.3 | 23.0 | A | 0.704 | 0.0 | 47 25 29 | F 90%; stretches Zn–F |
| 443.2 | 22.6 | A | 1.46 | 0.0 | 18 4 78 | F 94%; stretches Zn–F |
| 448.0 | 22.3 | A | 1.92 | 0.0 | 0 8 91 | F 94%; stretches Zn–F |
| 450.0 | 22.2 | A | 1.84 | 0.0 | 1 1 98 | F 96%; stretches Zn–F |
| 454.1 | 22.0 | A | 28.8 | 0.2 | 0 0 100 | F 96%; stretches Zn–F |
| 460.8 | 21.7 | A | 312 | 2.5 | 31 6 63 | F 95%; stretches Zn–F |
| 464.8 | 21.5 | A | 4.82 | 0.0 | 37 7 56 | F 81%, Zn 19%; stretches Zn–F |
| 478.5 | 20.9 | A | 0.0374 | 0.0 | 36 0 64 | F 94%; stretches Zn–F and Au–F |
| 479.8 | 20.8 | A | 1.10 | 0.0 | 83 17 0 | F 95%; stretches Zn–F |
| 482.4 | 20.7 | A | 3.01 | 0.0 | 79 20 1 | F 89%; stretches Au–F |
| 497.5 | 20.1 | A | 288 | 2.3 | 62 13 25 | F 92%; stretches Au–F and Zn–F |

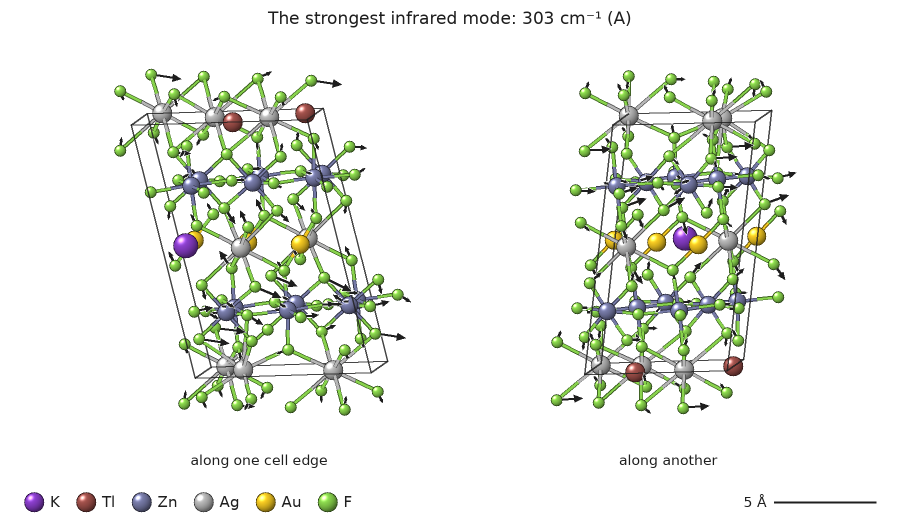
The strongest infrared mode of polymorph F1-3 of KTl2Zn12Ag6Au3F36, at 303 cm⁻¹ (A). Its kinetic energy and motion: F 79%, Zn 20%; stretches Zn–F. The arrows give the atoms' displacements, much enlarged and seen along two edges of the cell. Those under 15% of the largest are left out.

## The spectrum

A line's oscillator tensor is S(αβ) = 4π(e²/4πε₀) p(α) p(β)/V, with e²/4πε₀ = 14.400 eV Å and V = 770.37 Å³, times 521.47² to put it in cm⁻². With ε∞, from the permittivity's run, in the last row:

| cm⁻¹ | S xx | yy | zz | yz | xz | xy |
| --- | --- | --- | --- | --- | --- | --- |
| 21.5 | 96 | 56 | 83 | -68 | 89 | -73 |
| 24.4 | 1 | 1 | 5 | 2 | 2 | 1 |
| 25.4 | 225 | 1064 | 2 | 47 | 22 | 490 |
| 29.9 | 0 | 1 | 14 | 3 | 1 | 0 |
| 33.9 | 426 | 69 | 16 | 33 | -82 | -172 |
| 36.9 | 8 | 133 | 12 | 40 | -10 | -33 |
| 37.6 | 720 | 1 | 73 | 8 | -229 | -24 |
| 38.5 | 19 | 324 | 22 | 85 | -20 | -78 |
| 45.7 | 121 | 22 | 90 | 45 | -104 | -52 |
| 46.2 | 708 | 142 | 970 | 371 | -829 | -317 |
| 49.9 | 117 | 10 | 1969 | 143 | -480 | -35 |
| 50.6 | 6 | 15 | 263 | 62 | -41 | -10 |
| 53.0 | 0 | 4 | 13 | 7 | 1 | 1 |
| 53.6 | 2 | 1 | 453 | -20 | -32 | 1 |
| 54.3 | 1 | 0 | 281 | 0 | -17 | 0 |
| 56.4 | 1 | 28 | 138 | 62 | -13 | -6 |
| 57.6 | 18 | 2 | 0 | -1 | 3 | -6 |
| 58.4 | 2 | 13 | 39 | 23 | -8 | -5 |
| 59.1 | 20 | 28 | 0 | -1 | 1 | -24 |
| 61.5 | 90 | 7 | 40 | -17 | 60 | -26 |
| 63.4 | 4 | 70 | 28 | -44 | -11 | 18 |
| 65.4 | 5 | 58 | 10 | -24 | -7 | 16 |
| 65.9 | 0 | 148 | 1 | -13 | 0 | -1 |
| 68.9 | 81 | 1343 | 41 | -235 | -58 | 330 |
| 70.0 | 96 | 28 | 122 | -59 | 109 | -52 |
| 70.9 | 277 | 0 | 209 | -6 | 241 | -6 |
| 72.0 | 301 | 0 | 174 | 6 | 229 | 8 |
| 73.5 | 180 | 12 | 54 | 26 | 98 | 47 |
| 78.0 | 152 | 1 | 55 | -7 | -91 | 12 |
| 80.2 | 228 | 63 | 9 | -24 | 46 | -120 |
| 85.9 | 12 | 28 | 0 | -1 | 1 | -18 |
| 87.7 | 0 | 16 | 554 | -94 | -5 | 1 |
| 89.8 | 39 | 294 | 1 | 17 | 6 | 107 |
| 91.9 | 121 | 3 | 4713 | 123 | 755 | 20 |
| 94.8 | 0 | 126 | 692 | -295 | 18 | -8 |
| 97.3 | 34 | 2 | 68 | 11 | 48 | 8 |
| 98.8 | 673 | 30 | 311 | 96 | -457 | -142 |
| 102.2 | 1 | 15 | 446 | 81 | 17 | 3 |
| 102.9 | 26 | 1 | 23 | -5 | -24 | 5 |
| 103.7 | 0 | 49 | 38 | -43 | -3 | 3 |
| 105.7 | 78 | 7 | 209 | -39 | -128 | 24 |
| 106.8 | 11 | 2 | 5 | 3 | -7 | -5 |
| 107.3 | 62 | 67 | 14 | 30 | -29 | -64 |
| 107.9 | 0 | 41 | 5 | -15 | 1 | -3 |
| 111.3 | 289 | 92 | 4045 | 609 | -1080 | -163 |
| 113.8 | 83 | 14 | 933 | 115 | 278 | 34 |
| 115.7 | 7 | 50 | 3684 | -427 | 164 | -19 |
| 117.8 | 54 | 27 | 241 | 81 | -114 | -38 |
| 118.6 | 122 | 70 | 3339 | -485 | 637 | -92 |
| 120.4 | 478 | 125 | 242 | -174 | 340 | -244 |
| 123.2 | 1014 | 517 | 711 | 607 | -849 | -724 |
| 124.7 | 889 | 75 | 133 | 100 | -343 | -258 |
| 127.3 | 81 | 14 | 2618 | -188 | -462 | 33 |
| 128.9 | 153 | 76 | 725 | -235 | -333 | 108 |
| 130.4 | 17 | 15 | 2232 | -184 | -193 | 16 |
| 133.2 | 294 | 67 | 810 | 234 | -488 | -141 |
| 135.1 | 297 | 62 | 4121 | 506 | 1107 | 136 |
| 136.8 | 399 | 622 | 2381 | -1217 | 975 | -498 |
| 137.6 | 781 | 233 | 3339 | 883 | -1614 | -427 |
| 138.3 | 1236 | 12 | 1164 | -118 | 1199 | -122 |
| 143.4 | 1642 | 355 | 484 | -415 | 892 | -764 |
| 146.5 | 6 | 6304 | 322 | 1425 | -43 | -190 |
| 147.4 | 1343 | 1437 | 289 | 644 | 623 | 1389 |
| 151.7 | 80 | 2495 | 2242 | -2366 | -424 | 447 |
| 156.2 | 975 | 2448 | 156 | -618 | -390 | 1544 |
| 158.5 | 942 | 5649 | 2 | 101 | -41 | -2307 |
| 162.5 | 25124 | 3623 | 1360 | -2219 | 5845 | -9540 |
| 165.0 | 2613 | 388 | 1410 | -739 | 1919 | -1007 |
| 166.5 | 94 | 2 | 24 | -6 | -47 | 12 |
| 168.5 | 1696 | 449 | 1 | 17 | 33 | 873 |
| 169.4 | 13633 | 63 | 44 | -53 | 773 | -930 |
| 171.1 | 4230 | 76 | 269 | -143 | 1066 | -567 |
| 172.4 | 2 | 2860 | 374 | 1034 | 30 | 82 |
| 173.9 | 1642 | 11147 | 24 | -513 | 197 | -4278 |
| 176.3 | 30415 | 1364 | 3 | 63 | -298 | -6440 |
| 179.8 | 2086 | 8729 | 59 | 720 | -352 | -4267 |
| 182.8 | 33 | 241 | 69 | 129 | 48 | 90 |
| 183.5 | 412 | 235 | 37 | -93 | -123 | 311 |
| 184.8 | 2008 | 3713 | 24 | -298 | -219 | 2731 |
| 186.1 | 1 | 393 | 28 | -106 | 4 | -16 |
| 188.5 | 677 | 37 | 11 | -20 | -87 | 158 |
| 189.5 | 3384 | 1263 | 0 | 11 | 18 | 2067 |
| 191.1 | 21 | 1057 | 189 | 447 | 63 | 148 |
| 193.5 | 1572 | 6128 | 35 | -463 | -235 | 3103 |
| 195.4 | 1551 | 1687 | 25 | -207 | -199 | 1617 |
| 198.9 | 317 | 926 | 17 | 127 | 74 | 542 |
| 200.9 | 240 | 449 | 52 | 153 | -112 | -328 |
| 202.5 | 458 | 830 | 308 | -506 | -376 | 616 |
| 203.4 | 174 | 119 | 17 | -46 | -55 | 144 |
| 203.4 | 78 | 40 | 461 | -136 | -189 | 56 |
| 205.0 | 382 | 218 | 32 | -83 | -110 | 289 |
| 207.3 | 458 | 877 | 438 | -620 | -448 | 634 |
| 208.1 | 30 | 345 | 0 | -5 | 2 | -102 |
| 208.9 | 392 | 23 | 1014 | 154 | -630 | -96 |
| 211.7 | 12 | 259 | 13 | 57 | 12 | 55 |
| 214.6 | 1012 | 14993 | 423 | 2519 | 654 | 3894 |
| 218.7 | 1464 | 8 | 997 | -87 | -1209 | 106 |
| 219.3 | 470 | 6 | 11 | 8 | -70 | -54 |
| 226.7 | 1076 | 231 | 147 | 184 | -397 | -498 |
| 228.7 | 23771 | 4518 | 15697 | 8422 | -19317 | -10364 |
| 231.1 | 3483 | 880 | 76 | 258 | -513 | -1751 |
| 234.8 | 7349 | 1640 | 1438 | -1536 | 3251 | -3471 |
| 235.7 | 12 | 3 | 3247 | -94 | -198 | 6 |
| 239.5 | 42 | 63 | 1997 | -355 | 290 | -51 |
| 242.3 | 59 | 318 | 1 | 15 | -7 | -136 |
| 244.1 | 282 | 313 | 62 | 139 | 132 | 297 |
| 245.2 | 429 | 1159 | 52 | -246 | 150 | -705 |
| 247.1 | 346 | 3819 | 49 | -435 | -131 | 1150 |
| 247.9 | 491 | 438 | 200 | -296 | 313 | -464 |
| 249.5 | 19 | 407 | 213 | -295 | 63 | -87 |
| 249.8 | 204 | 733 | 937 | -829 | 437 | -387 |
| 250.3 | 22 | 262 | 6 | 40 | 12 | 75 |
| 250.8 | 14 | 504 | 77 | 197 | 32 | 83 |
| 254.3 | 97 | 10 | 59 | -24 | 76 | -31 |
| 257.4 | 370 | 557 | 400 | 472 | 385 | 454 |
| 258.8 | 2997 | 84 | 13712 | -1071 | 6411 | -501 |
| 260.2 | 177 | 285 | 6955 | -1409 | 1110 | -225 |
| 266.6 | 1839 | 1 | 1826 | -40 | 1833 | -40 |
| 269.8 | 24 | 53 | 441 | -154 | 102 | -36 |
| 273.7 | 150 | 2147 | 289 | 787 | 208 | 567 |
| 274.6 | 2 | 644 | 176 | 337 | 17 | 33 |
| 275.8 | 19 | 1648 | 523 | 929 | 100 | 177 |
| 278.7 | 291 | 269 | 350 | 307 | 319 | 280 |
| 279.1 | 124 | 300 | 1550 | -682 | -438 | 193 |
| 282.9 | 12 | 111 | 85 | 97 | -31 | -36 |
| 294.0 | 0 | 2 | 5 | 3 | -1 | -1 |
| 295.7 | 135 | 371 | 291 | -329 | -198 | 223 |
| 298.7 | 754 | 2400 | 202 | -697 | -390 | 1345 |
| 303.2 | 17509 | 60317 | 2964 | -13371 | -7204 | 32498 |
| 304.7 | 3282 | 30357 | 3229 | -9900 | -3255 | 9981 |
| 306.3 | 4321 | 23464 | 13 | 549 | 235 | 10069 |
| 310.9 | 1116 | 9445 | 57051 | 23213 | 7980 | 3247 |
| 318.0 | 3 | 980 | 1295 | 1126 | 62 | 54 |
| 319.5 | 561 | 875 | 13 | 109 | 87 | 700 |
| 323.9 | 72 | 14 | 298 | 64 | -147 | -32 |
| 326.8 | 268 | 1106 | 14788 | 4044 | -1989 | -544 |
| 327.1 | 595 | 4275 | 27 | 340 | 127 | 1594 |
| 327.8 | 1650 | 33 | 20838 | -835 | -5865 | 235 |
| 330.0 | 791 | 1027 | 1840 | -1375 | -1206 | 901 |
| 331.6 | 35 | 1100 | 3500 | 1962 | -352 | -197 |
| 333.5 | 344 | 122 | 744 | -302 | -506 | 205 |
| 338.4 | 284 | 293 | 96 | -168 | -165 | 288 |
| 342.1 | 493 | 1116 | 71 | -281 | -186 | 741 |
| 348.4 | 1 | 313 | 114 | -189 | 8 | -13 |
| 349.2 | 1 | 509 | 110 | 236 | 9 | 18 |
| 363.2 | 19134 | 2799 | 13536 | -6155 | 16093 | -7318 |
| 366.7 | 3700 | 1459 | 5916 | -2938 | 4678 | -2323 |
| 368.1 | 24 | 654 | 645 | -650 | -125 | 126 |
| 378.2 | 18858 | 4150 | 125 | -720 | 1535 | -8846 |
| 379.6 | 3384 | 1084 | 107 | -340 | 601 | -1915 |
| 380.9 | 21677 | 3656 | 4335 | 3981 | -9694 | -8902 |
| 382.6 | 303 | 41 | 10 | -21 | 56 | -111 |
| 386.5 | 0 | 710 | 21 | 122 | 3 | 16 |
| 387.5 | 131 | 637 | 231 | 383 | -174 | -289 |
| 390.5 | 237 | 1 | 2 | -1 | 22 | -15 |
| 393.8 | 244 | 3 | 372 | -33 | -301 | 26 |
| 398.8 | 122 | 49 | 1910 | -307 | -483 | 78 |
| 400.5 | 663 | 421 | 2032 | 925 | -1161 | -529 |
| 401.3 | 14 | 63 | 2074 | -362 | -171 | 30 |
| 402.6 | 305 | 2 | 3589 | -86 | 1047 | -25 |
| 406.2 | 12 | 1 | 5504 | 57 | -261 | -3 |
| 410.2 | 300 | 87 | 10777 | 969 | -1800 | -162 |
| 422.9 | 74 | 42 | 26 | -33 | 44 | -56 |
| 424.7 | 227 | 90 | 386 | -187 | 296 | -143 |
| 428.9 | 32 | 0 | 8 | 1 | 16 | 2 |
| 431.5 | 67 | 118 | 9 | -33 | -25 | 89 |
| 434.3 | 22 | 11 | 13 | 12 | -17 | -16 |
| 443.2 | 18 | 4 | 75 | -17 | 36 | -8 |
| 448.0 | 0 | 11 | 115 | -35 | 5 | -2 |
| 450.0 | 1 | 2 | 118 | 14 | 10 | 1 |
| 454.1 | 4 | 2 | 1878 | 59 | 89 | 3 |
| 460.8 | 6426 | 1152 | 12851 | 3848 | -9087 | -2721 |
| 464.8 | 117 | 22 | 177 | 62 | -144 | -50 |
| 478.5 | 1 | 0 | 2 | 0 | 1 | 0 |
| 479.8 | 60 | 12 | 0 | 1 | -2 | -27 |
| 482.4 | 156 | 39 | 1 | -7 | -15 | 79 |
| 497.5 | 11652 | 2485 | 4758 | 3438 | -7446 | -5380 |
| ε∞ | 3.141 | 3.518 | 2.927 | 0.019 | -0.035 | 0.215 |

Each line is a damped oscillator, which adds S/(ω₀² − ω² − iγω) to ε∞. A harmonic calculation gives no γ, so for drawing and tabulating the curves it is set to 3 cm⁻¹ plus 2% of ω₀, which is a setting and not a result. The peaks' heights rest on that, and their areas don't. With the complex index N = √ε, the reflectivity at normal incidence is |(N − 1)/(N + 1)|² and the absorption coefficient is 4πω Im N, with ω in cm⁻¹. Where a line is strong enough for its longitudinal frequency to lie well above it compared with the damping, the real part of the permittivity along its polarisation is negative over much of the range between the two, so light of that polarisation is strongly reflected there (a reststrahlen band), with a peak reflectivity that depends on the assumed damping. The permittivity has off-diagonal entries, which mix the polarisations, so these curves from its diagonal are approximate.

| cm⁻¹ | ε xx (real, imaginary) | ε yy (real, imaginary) | ε zz (real, imaginary) | Reflectivity along x, y, z (%) | Mean absorption (cm⁻¹) |
| --- | --- | --- | --- | --- | --- |
| 8 | 11.10, 0.08 | 11.13, 0.12 | 10.69, 0.05 | 29.0 29.0 28.3 | 1.26 |
| 16 | 11.74, 0.30 | 12.22, 0.51 | 11.10, 0.20 | 30.1 30.8 29.0 | 9.80 |
| 24 | 12.16, 2.30 | 15.40, 8.00 | 10.74, 0.60 | 31.3 38.8 28.4 | 142 |
| 32 | 12.98, 2.53 | 7.70, 1.42 | 11.95, 0.56 | 32.5 22.6 30.4 | 91.8 |
| 40 | 7.47, 2.84 | 6.66, 1.94 | 13.60, 1.47 | 23.6 20.7 33.0 | 181 |
| 48 | 6.54, 3.05 | 7.78, 0.84 | 13.59, 9.49 | 22.1 22.5 38.7 | 393 |
| 56 | 8.48, 0.61 | 8.98, 0.56 | 4.34, 3.80 | 24.0 25.0 20.2 | 244 |
| 64 | 9.48, 0.69 | 10.26, 1.62 | 7.88, 1.07 | 26.0 27.9 22.8 | 148 |
| 72 | 9.14, 2.59 | 6.35, 1.80 | 8.88, 2.03 | 26.5 19.8 25.5 | 337 |
| 80 | 8.99, 1.29 | 8.16, 0.55 | 10.93, 1.15 | 25.3 23.3 28.8 | 163 |
| 88 | 9.99, 0.57 | 9.03, 0.78 | 14.75, 4.98 | 27.0 25.2 36.1 | 317 |
| 96 | 11.01, 1.10 | 8.95, 0.59 | 6.04, 5.21 | 29.0 25.0 25.8 | 501 |
| 104 | 10.86, 0.92 | 9.72, 0.52 | 10.57, 3.35 | 28.7 26.5 29.5 | 319 |
| 112 | 11.96, 1.31 | 10.33, 0.65 | 11.55, 11.32 | 30.6 27.7 39.5 | 850 |
| 120 | 13.56, 2.59 | 11.30, 1.14 | 3.42, 9.09 | 33.4 29.5 35.3 | 1153 |
| 128 | 12.63, 2.39 | 11.87, 1.14 | 6.97, 9.45 | 32.0 30.4 35.1 | 1096 |
| 136 | 15.37, 4.19 | 14.04, 2.45 | 2.51, 14.21 | 36.3 33.9 45.2 | 1878 |
| 144 | 15.46, 4.77 | 17.29, 6.86 | -0.93, 3.87 | 36.7 39.6 33.7 | 1795 |
| 152 | 20.15, 4.88 | 11.38, 7.78 | 1.14, 3.77 | 41.2 35.2 21.6 | 1795 |
| 160 | 29.51, 20.76 | 8.66, 10.05 | 3.00, 2.18 | 52.8 36.6 12.5 | 2630 |
| 168 | 11.57, 26.04 | 11.60, 6.90 | 2.18, 1.81 | 53.4 34.3 9.5 | 3135 |
| 176 | -2.69, 34.03 | 5.18, 14.13 | 3.26, 0.85 | 63.2 43.2 9.1 | 4973 |
| 184 | -9.30, 9.65 | 1.93, 9.24 | 4.46, 0.65 | 66.8 37.3 13.1 | 4208 |
| 192 | -5.00, 6.29 | 3.74, 8.37 | 5.42, 0.70 | 57.2 33.4 16.2 | 3500 |
| 200 | -2.01, 3.36 | 2.32, 4.67 | 6.60, 1.04 | 43.2 23.1 19.7 | 2620 |
| 208 | 1.02, 2.76 | 5.77, 4.66 | 7.01, 1.89 | 16.7 24.2 21.4 | 1953 |
| 216 | 4.26, 3.60 | 0.38, 9.51 | 8.18, 2.03 | 19.4 40.5 24.1 | 2986 |
| 224 | 8.46, 7.79 | 2.75, 3.24 | 10.77, 4.63 | 32.8 16.8 31.0 | 2616 |
| 232 | -4.85, 13.13 | 2.53, 3.73 | 3.42, 7.44 | 55.6 19.0 31.2 | 5450 |
| 240 | -4.99, 3.91 | 4.30, 2.42 | 3.30, 3.88 | 63.4 16.0 19.6 | 3911 |
| 248 | -1.89, 2.27 | 3.93, 4.22 | 6.26, 2.93 | 46.1 21.1 21.3 | 3204 |
| 256 | 0.10, 2.23 | 4.41, 1.89 | 8.76, 7.28 | 19.8 14.9 32.2 | 2807 |
| 264 | 0.07, 1.87 | 6.29, 1.46 | 0.66, 5.60 | 18.6 19.3 30.3 | 3116 |
| 272 | 0.79, 1.12 | 8.44, 2.68 | 2.99, 2.51 | 6.5 25.3 13.8 | 1903 |
| 280 | 2.03, 0.96 | 9.07, 2.79 | 4.49, 2.24 | 5.2 26.5 16.0 | 1525 |
| 288 | 3.54, 1.13 | 13.37, 3.80 | 6.72, 1.76 | 10.6 33.7 20.6 | 1385 |
| 296 | 5.72, 2.95 | 21.06, 11.48 | 9.99, 3.13 | 20.3 44.9 28.4 | 2846 |
| 304 | 1.73, 9.11 | 4.56, 40.38 | 13.66, 9.25 | 37.3 62.8 38.5 | 9398 |
| 312 | -1.34, 3.04 | -15.64, 14.58 | 0.53, 20.84 | 36.9 73.7 53.9 | 11785 |
| 320 | 0.67, 1.55 | -8.98, 5.28 | -0.19, 8.56 | 10.6 74.1 40.1 | 7933 |
| 328 | 1.48, 1.82 | -5.98, 4.20 | -3.26, 14.22 | 9.5 67.2 53.2 | 8548 |
| 336 | 2.02, 1.16 | -4.49, 2.09 | -6.27, 4.74 | 6.1 72.2 66.5 | 7354 |
| 344 | 3.13, 1.11 | -2.84, 1.46 | -2.73, 2.07 | 9.2 66.5 57.9 | 5472 |
| 352 | 4.77, 1.64 | -1.62, 1.09 | -0.22, 1.82 | 15.4 56.7 22.4 | 4010 |
| 360 | 6.38, 5.02 | -0.40, 1.38 | 1.62, 3.98 | 25.8 25.6 21.3 | 4597 |
| 368 | 2.49, 5.72 | -0.47, 1.69 | -1.97, 4.24 | 26.8 26.4 41.9 | 6547 |
| 376 | 3.95, 8.65 | 0.16, 2.14 | -0.81, 2.06 | 33.9 18.8 31.4 | 6132 |
| 384 | -5.00, 7.20 | -1.23, 1.87 | -0.38, 1.86 | 56.1 39.1 24.8 | 8054 |
| 392 | -3.34, 2.22 | -0.83, 0.77 | 0.97, 1.68 | 62.5 46.4 9.8 | 5912 |
| 400 | -1.77, 1.20 | -0.23, 0.49 | 1.49, 3.49 | 57.1 32.3 19.2 | 5180 |
| 408 | -0.92, 0.71 | 0.16, 0.30 | -0.57, 4.32 | 51.5 14.5 32.1 | 4942 |
| 416 | -0.26, 0.46 | 0.51, 0.21 | -1.92, 1.94 | 35.3 3.2 49.1 | 4004 |
| 424 | 0.25, 0.38 | 0.79, 0.19 | -0.84, 0.87 | 10.2 0.6 43.9 | 2561 |
| 432 | 0.63, 0.31 | 1.00, 0.17 | -0.07, 0.56 | 2.1 0.2 22.3 | 1516 |
| 440 | 1.01, 0.29 | 1.20, 0.13 | 0.61, 0.54 | 0.5 0.3 3.7 | 965 |
| 448 | 1.41, 0.38 | 1.40, 0.14 | 1.26, 0.86 | 1.3 0.8 3.4 | 1091 |
| 456 | 1.76, 0.87 | 1.57, 0.22 | 1.46, 1.94 | 4.1 1.4 10.3 | 2106 |
| 464 | 0.95, 1.07 | 1.53, 0.25 | -0.41, 2.05 | 5.4 1.3 25.6 | 3318 |
| 472 | 1.17, 0.46 | 1.66, 0.13 | -0.17, 0.71 | 1.2 1.6 23.9 | 1847 |
| 480 | 1.59, 0.42 | 1.82, 0.13 | 0.38, 0.41 | 2.0 2.3 6.4 | 1027 |
| 488 | 2.02, 0.71 | 1.98, 0.19 | 0.81, 0.43 | 4.2 2.9 1.6 | 1111 |
| 496 | 1.72, 1.81 | 1.98, 0.42 | 0.86, 0.84 | 9.3 3.3 4.1 | 2461 |
| 504 | 0.55, 0.97 | 1.78, 0.24 | 0.51, 0.48 | 7.4 2.2 4.4 | 1961 |
| 512 | 0.88, 0.36 | 1.91, 0.10 | 0.75, 0.21 | 1.0 2.6 0.9 | 744 |
| 520 | 1.16, 0.19 | 2.02, 0.07 | 0.95, 0.13 | 0.3 3.0 0.1 | 387 |
| 528 | 1.36, 0.12 | 2.10, 0.05 | 1.11, 0.10 | 0.6 3.4 0.1 | 255 |
| 536 | 1.50, 0.09 | 2.18, 0.04 | 1.23, 0.08 | 1.0 3.7 0.3 | 191 |
| 544 | 1.61, 0.07 | 2.24, 0.04 | 1.33, 0.06 | 1.4 4.0 0.5 | 153 |
| 552 | 1.70, 0.06 | 2.30, 0.03 | 1.42, 0.05 | 1.8 4.2 0.8 | 128 |
| 560 | 1.78, 0.05 | 2.35, 0.03 | 1.50, 0.05 | 2.1 4.4 1.0 | 110 |
| 568 | 1.85, 0.04 | 2.40, 0.03 | 1.57, 0.04 | 2.4 4.6 1.3 | 97.2 |
| 576 | 1.92, 0.04 | 2.44, 0.02 | 1.63, 0.04 | 2.6 4.8 1.5 | 86.9 |
| 584 | 1.97, 0.03 | 2.48, 0.02 | 1.69, 0.03 | 2.8 5.0 1.7 | 78.6 |
| 592 | 2.02, 0.03 | 2.52, 0.02 | 1.74, 0.03 | 3.0 5.2 1.9 | 71.8 |

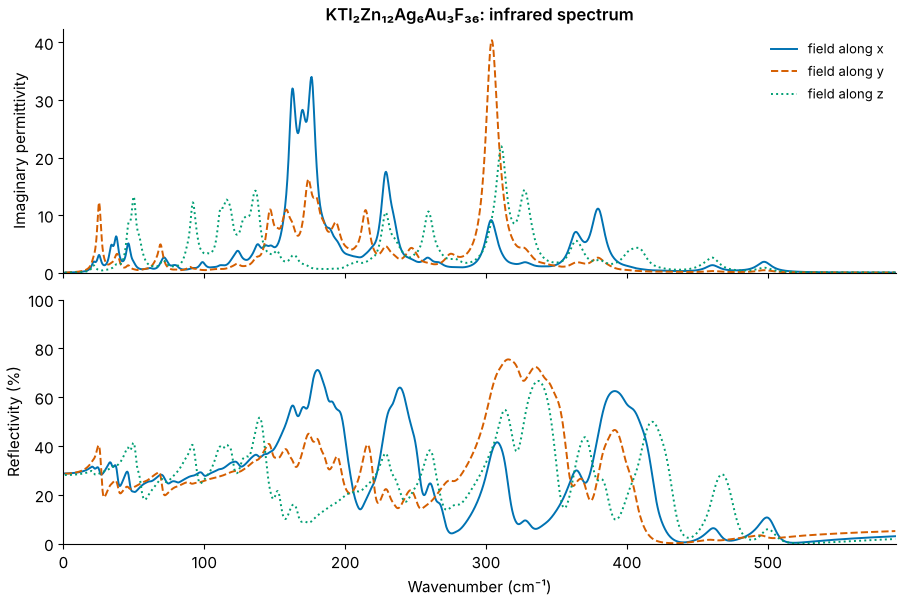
The imaginary permittivity (top) and the reflectivity at normal incidence (bottom) of polymorph F1-3 of KTl2Zn12Ag6Au3F36, for light polarised along each Cartesian axis. Each line has an assumed width of 3 cm⁻¹ plus 2% of its frequency.

Without damping, the widest bands of negative permittivity are 235–247 cm⁻¹ along x; 311–326 cm⁻¹ along y; 410–433 cm⁻¹ along z. A band can end here at a weak mode's break, so the whole band can be much wider. The widest bands were found on a grid that stops at some weak modes' narrow breaks and steps over others; with no break under 0.5 cm⁻¹ ending one, the widest is 381–420 cm⁻¹ along x, 327–359 cm⁻¹ along y and 328–352 cm⁻¹ along z; only bands with an end that moves by over 3% are named, and only for this ordering.

## Error bars

The whole strength is 12631 ± 5 km/mol per formula unit. Worked out again, it changes by 4.8 with the Born charges raised by the program's estimate of their error.

The error bars are numerical, and rounded up. They leave out the functional's own error, which is usually the larger, and all effects of temperature.

## Limits

Widths are assumed. Overtones, combinations, free carriers and the shifts that a powder's grains cause are left out.
